# The electronic structure of Sr5Ti9Hg3PbO27, state by state (part 2 of 2)

The nominal charges in Sr5Ti9Hg3PbO27 are Sr +2, Ti +4, Hg +2, Pb +2 and O -2. A search with a learned interatomic potential found its low states, of which a few were chosen to stand for the rest. The states were relaxed in DFT (VASP 6.6.1, r²SCAN+rVV10, PAW, a cutoff of 600 eV, no spin-orbit coupling and no U), keeping their symmetry. They were picked by the potential's energies, as the lowest states of the close polymorphs and of some unlike ones, with samples of the orderings, so some low states are left out. The relaxations used a coarser k-mesh than the final energies and bands. A structure is given by its space group, its conventional cell in Å and degrees, and one atom of each site, with its Wyckoff position and fractional coordinates. Wave vectors and meshes refer to the primitive cell that was calculated, which isn't always the one printed. An atom's neighbours are those within 1.2 times the distance of its nearest, with each distance scaled by the two atoms' covalent radii, and any within the sum of those radii.

F2-3, an ordering of polymorph F2, has 45 atoms in the cell that was calculated.
Its relaxation, from the learned potential's structure, with the volume in Å³/atom, the pressure in GPa, the largest force in eV/Å and the energy in meV/atom above the last step's:
11.727 +1.50 0.164 +0.83
11.796 +0.04 0.034 0.00
Relaxed:
P1; a 6.727, b 8.708, c 9.585, α 100.5, β 90.9, γ 105.5
Sr 0.597 0.095 0.807
Sr 0.150 0.763 0.588
Sr 0.712 0.424 0.362
Sr 0.369 0.426 0.685
Sr 0.491 0.761 0.255
Ti 0.774 0.098 0.145
Ti 0.318 0.756 0.916
Ti 0.875 0.426 0.697
Ti 0.427 0.090 0.473
Ti 0.998 0.762 0.255
Ti 0.525 0.428 0.027
Ti 0.094 0.100 0.810
Ti 0.653 0.765 0.589
Ti 0.208 0.424 0.359
Hg 0.273 0.092 0.136
Hg 0.927 0.094 0.485
Hg 0.029 0.433 0.036
Pb 0.818 0.761 0.924
O 0.568 0.914 0.031
O 0.587 0.234 0.099
O 0.929 0.128 0.959
O 0.117 0.593 0.785
O 0.226 0.934 0.865
O 0.490 0.761 0.741
O 0.635 0.270 0.592
O 0.772 0.590 0.629
O 0.046 0.419 0.514
O 0.251 0.931 0.333
O 0.334 0.263 0.392
O 0.668 0.088 0.323
O 0.759 0.600 0.149
O 0.950 0.954 0.163
O 0.164 0.720 0.072
O 0.341 0.265 0.884
O 0.462 0.589 0.944
O 0.756 0.417 0.876
O 0.881 0.919 0.703
O 0.988 0.246 0.716
O 0.247 0.080 0.614
O 0.448 0.593 0.458
O 0.537 0.928 0.535
O 0.842 0.801 0.413
O 0.976 0.297 0.225
O 0.102 0.617 0.327
O 0.355 0.449 0.173
Sr has 10 to 12 O at 2.50–3.07 Å (uncounted ones from 3.06); Ti has 6 O at 1.82–2.18 Å; Hg has 4 or 6 O at 2.21–2.73 Å (uncounted ones from 2.68); Pb has 11 O at 2.49–2.99 Å (uncounted ones from 3.04).
By those neighbours, the Sr polyhedra share corners and faces with one another and form a three-dimensional network; the Ti polyhedra share corners with one another and form a three-dimensional network; no two Hg share an anion; no two Pb share an anion. All the bonds between cations and anions together form a three-dimensional network.

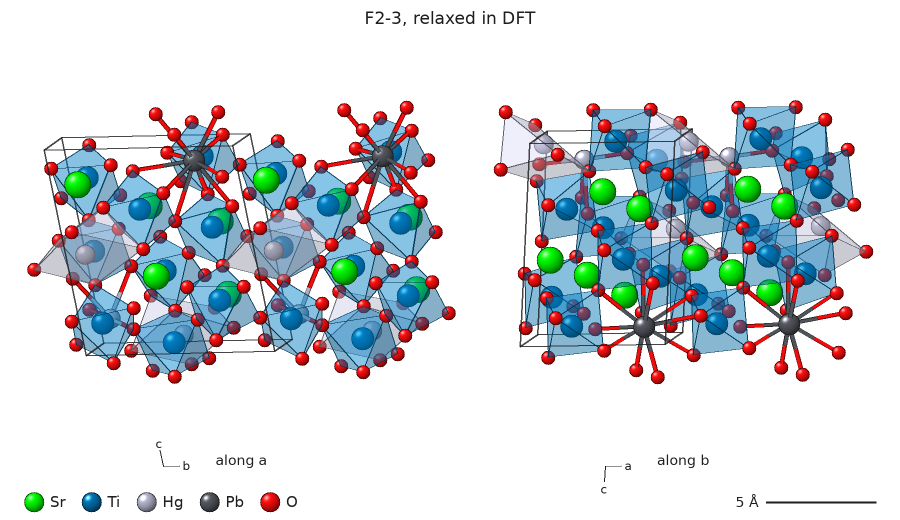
F2-3, relaxed in DFT, seen along a (left) and along b (right), with its conventional cell outlined. Polyhedra are drawn round Ti and Hg where four to nine neighbours enclose it, and the bonds of Sr are left out.

Volume 11.80 Å³/atom. Energy +5.0 meV/atom above DFT's lowest, where the learned potential had +7.0 above its own lowest of these.
On the final k-mesh, 4×3×3, the largest force is 0.035 eV/Å.
The gap is 2.57 eV, and the smallest direct one 2.71 eV.
The valence top lies at k = (0.500, 0.333, 0.000) in the calculated cell's axes, and is 90% O p and 4% Pb s. Its inverse masses along x, y and z are 0.44, 0.30 and 0.05 per electron mass.
The conduction bottom lies at k = (0.000, 0.000, 0.000) in the calculated cell's axes, and is 90% Ti d and 3% O p. Its inverse masses along x, y and z are 1.33, 1.32 and 0.57 per electron mass.
The relaxation and the bands in r²SCAN+rVV10 took 3779 s on 16 CPU cores (AMD EPYC).
In our DFT code, on that code's own k-mesh, r²SCAN without rVV10 gives a gap of 2.56 eV and the hybrid with 16.2% exact exchange 3.89 eV. That share is 1/ε∞, with ε∞ = 6.17 from r²SCAN's linear response for F3-1, since this one's own ε∞ wasn't calculated. Adding the shift gives 3.90 eV.
The density of states per eV and atom, smeared by 0.1 eV, against the energy in eV from the valence top. An orbital's share counts only what lies in the atoms' spheres. Energies with no states are left out. Columns: total, O p, Ti d, Sr d, Hg d, Pb s, Pb p.
-7.2: 0.04 0.01 0.00 0.00 0.00 0.02 0.00
-7.0: 0.15 0.02 0.00 0.00 0.01 0.06 0.00
-6.8: 0.04 0.01 0.00 0.00 0.00 0.02 0.00
-6.2: 0.01 0.00 0.00 0.00 0.01 0.00 0.00
-6.0: 0.16 0.03 0.00 0.00 0.08 0.00 0.00
-5.8: 0.40 0.07 0.01 0.00 0.23 0.00 0.00
-5.6: 0.85 0.13 0.01 0.00 0.53 0.00 0.00
-5.4: 1.11 0.13 0.02 0.00 0.75 0.00 0.00
-5.2: 0.74 0.07 0.01 0.00 0.53 0.00 0.00
-5.0: 0.15 0.03 0.00 0.00 0.07 0.00 0.00
-4.8: 0.27 0.08 0.01 0.00 0.06 0.00 0.00
-4.6: 0.30 0.11 0.02 0.00 0.04 0.00 0.00
-4.4: 0.53 0.27 0.06 0.00 0.03 0.00 0.00
-4.2: 0.87 0.45 0.13 0.00 0.04 0.00 0.00
-4.0: 0.91 0.46 0.14 0.00 0.05 0.00 0.00
-3.8: 0.81 0.41 0.11 0.00 0.04 0.00 0.00
-3.6: 0.79 0.41 0.09 0.01 0.04 0.00 0.00
-3.4: 0.81 0.43 0.09 0.01 0.03 0.00 0.00
-3.2: 0.83 0.45 0.08 0.01 0.03 0.00 0.00
-3.0: 0.81 0.45 0.06 0.01 0.03 0.00 0.00
-2.8: 0.84 0.47 0.06 0.01 0.03 0.00 0.00
-2.6: 0.78 0.44 0.06 0.01 0.04 0.00 0.00
-2.4: 0.68 0.39 0.05 0.01 0.03 0.00 0.00
-2.2: 0.66 0.39 0.04 0.01 0.03 0.00 0.00
-2.0: 0.65 0.39 0.04 0.01 0.03 0.00 0.00
-1.8: 0.68 0.42 0.03 0.01 0.02 0.00 0.00
-1.6: 0.73 0.46 0.03 0.01 0.02 0.00 0.00
-1.4: 0.84 0.55 0.03 0.01 0.02 0.00 0.00
-1.2: 0.96 0.65 0.03 0.01 0.02 0.00 0.00
-1.0: 0.97 0.67 0.03 0.01 0.02 0.00 0.00
-0.8: 0.87 0.62 0.02 0.01 0.02 0.00 0.00
-0.6: 0.73 0.52 0.02 0.01 0.03 0.00 0.00
-0.4: 0.70 0.49 0.01 0.00 0.03 0.01 0.00
-0.2: 0.63 0.45 0.01 0.00 0.03 0.02 0.00
0.0: 0.24 0.17 0.00 0.00 0.01 0.01 0.00
0.2: 0.01 0.01 0.00 0.00 0.00 0.00 0.00
2.6: 0.10 0.01 0.05 0.00 0.00 0.00 0.00
2.8: 0.36 0.04 0.17 0.00 0.00 0.00 0.00
3.0: 0.49 0.05 0.28 0.00 0.00 0.00 0.00
3.2: 0.47 0.05 0.29 0.00 0.00 0.00 0.00
3.4: 0.46 0.05 0.30 0.00 0.00 0.00 0.00
3.6: 0.57 0.07 0.39 0.00 0.00 0.00 0.00
3.8: 0.70 0.09 0.49 0.00 0.00 0.00 0.00
4.0: 0.92 0.12 0.65 0.00 0.00 0.00 0.00
4.2: 1.06 0.15 0.75 0.01 0.00 0.00 0.00
4.4: 0.84 0.12 0.58 0.01 0.00 0.00 0.00
4.6: 0.55 0.08 0.38 0.01 0.00 0.00 0.00
4.8: 0.15 0.02 0.11 0.00 0.00 0.00 0.00
5.0: 0.07 0.01 0.05 0.00 0.00 0.00 0.00
5.2: 0.19 0.02 0.15 0.00 0.00 0.00 0.00
5.4: 0.31 0.03 0.23 0.00 0.00 0.00 0.00
5.6: 0.34 0.03 0.25 0.00 0.00 0.00 0.00
5.8: 0.28 0.03 0.20 0.00 0.00 0.00 0.00
6.0: 0.29 0.04 0.18 0.00 0.00 0.00 0.02
6.2: 0.35 0.05 0.16 0.01 0.00 0.00 0.05
6.4: 0.41 0.07 0.16 0.01 0.00 0.00 0.06
6.6: 0.36 0.06 0.17 0.01 0.00 0.00 0.04
6.8: 0.26 0.05 0.13 0.01 0.00 0.00 0.03
7.0: 0.24 0.04 0.13 0.01 0.00 0.00 0.01
7.2: 0.22 0.04 0.12 0.01 0.00 0.00 0.01
7.4: 0.26 0.04 0.12 0.03 0.00 0.00 0.00
7.6: 0.26 0.04 0.08 0.06 0.00 0.00 0.00

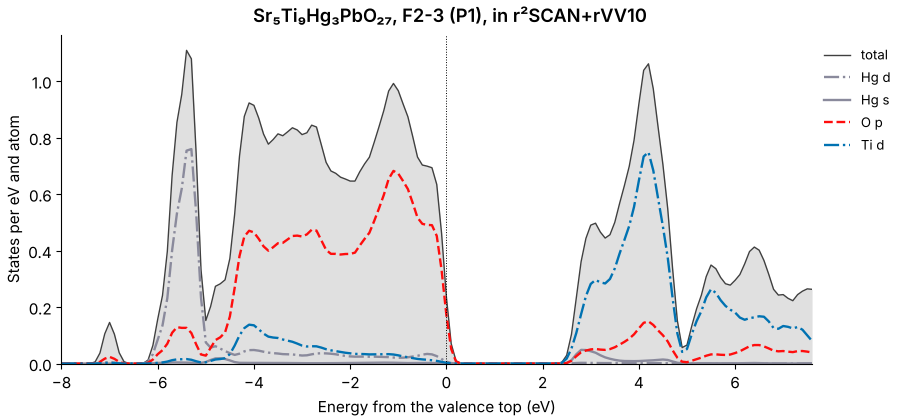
Density of states of F2-3, smeared by 0.1 eV. The gap on the k-mesh is 2.57 eV. The valence top has most weight on O p, and the conduction bottom on Ti d. No bands along a path were calculated for this cell of 45 atoms.

F3-1, one ordering of polymorph F3, has 45 atoms in the cell that was calculated.
Its relaxation, from the learned potential's structure, with the volume in Å³/atom, the pressure in GPa, the largest force in eV/Å and the energy in meV/atom above the last step's:
11.700 +1.52 0.190 +0.84
11.770 +0.07 0.045 +0.03
11.769 0.00 0.016 0.00
Relaxed:
P1; a 5.498, b 8.649, c 11.746, α 89.3, β 90.0, γ 71.5
Sr 0.398 0.402 0.669
Sr 0.839 0.518 0.446
Sr 0.057 0.067 0.340
Sr 0.181 0.851 0.783
Sr 0.613 0.964 0.562
Ti 0.231 0.739 0.507
Ti 0.659 0.851 0.285
Ti 0.104 0.962 0.065
Ti 0.879 0.417 0.172
Ti 0.328 0.526 0.948
Ti 0.790 0.632 0.724
Ti 0.576 0.072 0.844
Ti 0.003 0.183 0.619
Ti 0.452 0.296 0.393
Hg 0.273 0.628 0.226
Hg 0.497 0.188 0.117
Hg 0.716 0.742 0.003
Pb 0.944 0.308 0.896
O 0.573 0.562 0.843
O 0.418 0.285 0.893
O 0.881 0.026 0.933
O 0.972 0.686 0.597
O 0.884 0.406 0.659
O 0.766 0.132 0.719
O 0.469 0.801 0.408
O 0.349 0.517 0.449
O 0.713 0.229 0.499
O 0.209 0.244 0.490
O 0.102 0.961 0.556
O 0.474 0.682 0.625
O 0.730 0.336 0.289
O 0.522 0.081 0.323
O 0.949 0.804 0.376
O 0.011 0.505 0.032
O 0.073 0.180 0.112
O 0.326 0.864 0.191
O 0.819 0.941 0.151
O 0.757 0.630 0.226
O 0.200 0.398 0.259
O 0.415 0.971 0.960
O 0.219 0.737 0.996
O 0.577 0.424 0.068
O 0.278 0.120 0.722
O 0.683 0.849 0.772
O 0.087 0.570 0.815
Sr has 11 or 12 O at 2.51–3.05 Å; Ti has 6 O at 1.83–2.12 Å; Hg has 2 or 6 O at 2.18–2.74 Å (uncounted ones from 2.64); Pb has 10 O at 2.46–2.93 Å (uncounted ones from 2.96).
By those neighbours, the Sr polyhedra share corners and faces with one another and form sheets; the Ti polyhedra share corners with one another and form a three-dimensional network; the Hg polyhedra share corners with one another and form isolated groups; no two Pb share an anion. All the bonds between cations and anions together form a three-dimensional network.

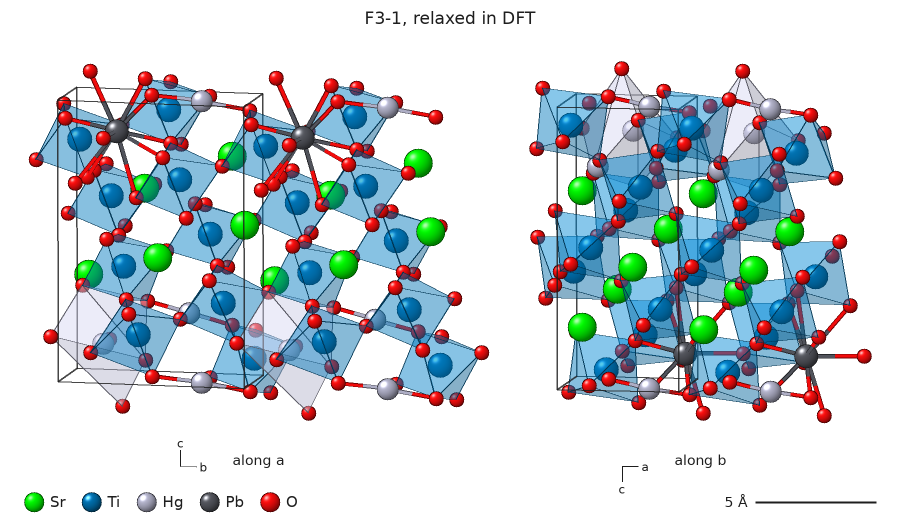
F3-1, relaxed in DFT, seen along a (left) and along b (right), with its conventional cell outlined. Polyhedra are drawn round Ti and Hg where four to nine neighbours enclose it, and the bonds of Sr are left out.

Volume 11.77 Å³/atom. Energy 0.0 meV/atom above DFT's lowest, where the learned potential had +0.2 above its own lowest of these.
On the final k-mesh, 5×3×2, the largest force is 0.033 eV/Å.
The gap is 2.26 eV, and the smallest direct one 2.53 eV.
The valence top lies at k = (-0.400, 0.333, 0.500) in the calculated cell's axes, and is 71% O p, 19% Pb s, 4% Hg d and 3% Ti d. Its inverse masses along x, y and z are 0.56, 0.23 and 0.01 per electron mass.
The conduction bottom lies at k = (0.000, 0.000, 0.500) in the calculated cell's axes, and is 43% Ti d, 24% Hg s, 20% O p, 6% O s and 3% Hg d. Its inverse masses along x, y and z are 1.42, 0.80 and 0.08 per electron mass.
The relaxation and the bands in r²SCAN+rVV10 took 3730 s on 16 CPU cores (Intel(R) Xeon(R) Processor).
In our DFT code, on that code's own k-mesh, r²SCAN without rVV10 gives a gap of 2.32 eV and the hybrid with 16.2% exact exchange 3.52 eV. That share is 1/ε∞, with ε∞ = 6.17 from r²SCAN's linear response for this state. Adding the shift gives 3.46 eV.
The density of states per eV and atom, smeared by 0.1 eV, against the energy in eV from the valence top. An orbital's share counts only what lies in the atoms' spheres. Energies with no states are left out. Columns: total, O p, Ti d, Hg d.
-7.4: 0.04 0.01 0.00 0.00
-7.2: 0.10 0.02 0.00 0.00
-7.0: 0.08 0.01 0.00 0.00
-6.8: 0.01 0.00 0.00 0.00
-6.4: 0.05 0.01 0.00 0.03
-6.2: 0.32 0.07 0.01 0.17
-6.0: 0.33 0.06 0.01 0.19
-5.8: 0.64 0.09 0.01 0.39
-5.6: 0.66 0.08 0.01 0.43
-5.4: 0.80 0.08 0.01 0.56
-5.2: 0.47 0.04 0.00 0.35
-5.0: 0.13 0.02 0.00 0.07
-4.8: 0.32 0.10 0.02 0.08
-4.6: 0.58 0.27 0.06 0.05
-4.4: 0.89 0.45 0.12 0.05
-4.2: 0.88 0.45 0.13 0.05
-4.0: 0.78 0.40 0.11 0.04
-3.8: 0.80 0.42 0.10 0.04
-3.6: 0.81 0.43 0.09 0.04
-3.4: 0.86 0.46 0.08 0.03
-3.2: 0.90 0.50 0.07 0.03
-3.0: 0.85 0.48 0.06 0.03
-2.8: 0.68 0.38 0.05 0.03
-2.6: 0.71 0.40 0.05 0.04
-2.4: 0.69 0.40 0.04 0.04
-2.2: 0.64 0.38 0.04 0.03
-2.0: 0.68 0.42 0.03 0.02
-1.8: 0.69 0.43 0.03 0.02
-1.6: 0.73 0.47 0.03 0.02
-1.4: 0.83 0.56 0.03 0.02
-1.2: 0.97 0.67 0.03 0.03
-1.0: 1.00 0.70 0.03 0.03
-0.8: 0.91 0.65 0.02 0.03
-0.6: 0.72 0.51 0.01 0.03
-0.4: 0.53 0.38 0.01 0.02
-0.2: 0.36 0.25 0.01 0.01
0.0: 0.11 0.07 0.00 0.00
0.2: 0.01 0.00 0.00 0.00
2.2: 0.01 0.00 0.00 0.00
2.4: 0.10 0.01 0.05 0.00
2.6: 0.27 0.02 0.17 0.00
2.8: 0.45 0.04 0.28 0.00
3.0: 0.47 0.05 0.29 0.00
3.2: 0.49 0.06 0.31 0.00
3.4: 0.55 0.07 0.37 0.00
3.6: 0.68 0.09 0.47 0.00
3.8: 0.80 0.11 0.56 0.00
4.0: 1.05 0.15 0.74 0.00
4.2: 0.85 0.12 0.60 0.00
4.4: 0.53 0.08 0.36 0.00
4.6: 0.35 0.06 0.22 0.00
4.8: 0.12 0.02 0.08 0.00
5.0: 0.21 0.02 0.17 0.00
5.2: 0.30 0.03 0.23 0.00
5.4: 0.30 0.03 0.22 0.00
5.6: 0.31 0.04 0.22 0.00
5.8: 0.33 0.04 0.19 0.00
6.0: 0.29 0.04 0.15 0.00
6.2: 0.33 0.05 0.16 0.00
6.4: 0.30 0.05 0.15 0.00
6.6: 0.24 0.04 0.13 0.00
6.8: 0.26 0.04 0.12 0.00
7.0: 0.32 0.06 0.14 0.00
7.2: 0.29 0.05 0.12 0.00

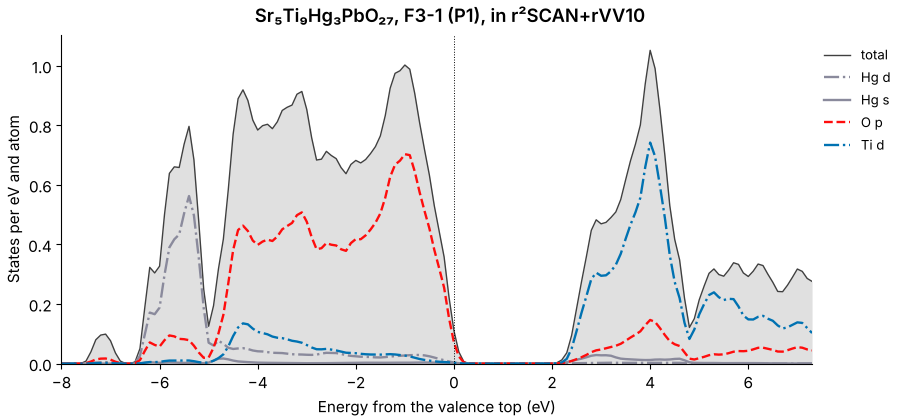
Density of states of F3-1, smeared by 0.1 eV. The gap on the k-mesh is 2.26 eV. The valence top has most weight on O p, and the conduction bottom on Ti d. No bands along a path were calculated for this cell of 45 atoms.

F3-13, an ordering of polymorph F3, has 45 atoms in the cell that was calculated.
Its relaxation, from the learned potential's structure, with the volume in Å³/atom, the pressure in GPa, the largest force in eV/Å and the energy in meV/atom above the last step's:
11.694 +1.50 0.163 +0.83
11.763 +0.12 0.047 +0.04
11.764 -0.11 0.017 0.00
Relaxed:
P1; a 5.498, b 8.646, c 11.743, α 89.3, β 89.9, γ 71.5
Sr 0.830 0.525 0.447
Sr 0.284 0.626 0.223
Sr 0.070 0.071 0.340
Sr 0.503 0.185 0.119
Sr 0.947 0.291 0.895
Ti 0.213 0.747 0.505
Ti 0.675 0.853 0.284
Ti 0.121 0.960 0.062
Ti 0.893 0.403 0.175
Ti 0.345 0.517 0.947
Ti 0.770 0.639 0.725
Ti 0.549 0.072 0.840
Ti 0.991 0.185 0.620
Ti 0.463 0.295 0.401
Hg 0.385 0.412 0.672
Hg 0.162 0.851 0.781
Hg 0.604 0.963 0.559
Pb 0.734 0.739 0.007
O 0.618 0.557 0.841
O 0.408 0.305 0.877
O 0.835 0.032 0.932
O 0.906 0.725 0.587
O 0.960 0.404 0.665
O 0.707 0.164 0.705
O 0.464 0.784 0.397
O 0.309 0.508 0.449
O 0.772 0.254 0.486
O 0.306 0.194 0.516
O 0.106 0.961 0.550
O 0.471 0.648 0.620
O 0.651 0.360 0.276
O 0.573 0.072 0.327
O 0.975 0.790 0.370
O 0.105 0.464 0.049
O 0.991 0.184 0.115
O 0.363 0.906 0.180
O 0.863 0.908 0.153
O 0.773 0.628 0.217
O 0.159 0.344 0.283
O 0.352 0.029 0.963
O 0.237 0.740 0.004
O 0.604 0.450 0.053
O 0.212 0.087 0.746
O 0.648 0.856 0.777
O 0.092 0.620 0.812
Sr has 11 or 12 O at 2.50–3.03 Å; Ti has 6 O at 1.83–2.14 Å; Hg has 2 or 7 O at 2.18–2.77 Å (uncounted ones from 2.65); Pb has 12 O at 2.51–2.99 Å.
By those neighbours, the Sr polyhedra share corners and faces with one another and form a three-dimensional network; the Ti polyhedra share corners with one another and form a three-dimensional network; the Hg polyhedra share corners with one another and form isolated groups; the Pb polyhedra share corners with one another and form chains. All the bonds between cations and anions together form a three-dimensional network.

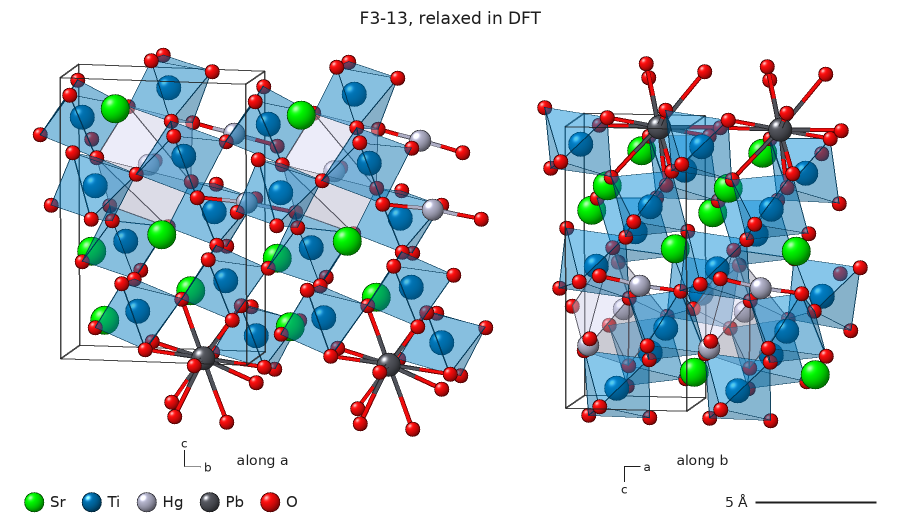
F3-13, relaxed in DFT, seen along a (left) and along b (right), with its conventional cell outlined. Polyhedra are drawn round Ti and Hg where four to nine neighbours enclose it, and the bonds of Sr are left out.

Volume 11.76 Å³/atom. Energy +0.9 meV/atom above DFT's lowest, where the learned potential had +1.7 above its own lowest of these.
On the final k-mesh, 5×3×2, the largest force is 0.035 eV/Å.
The gap is 2.37 eV, and the smallest direct one 2.59 eV.
The valence top lies at k = (0.400, 0.333, 0.000) in the calculated cell's axes, and is 77% O p, 14% Pb s and 4% Hg d. Its inverse masses along x, y and z are 0.36, 0.29 and 0.04 per electron mass.
The conduction bottom lies at k = (0.000, 0.000, 0.500) in the calculated cell's axes, and is 37% Ti d, 26% Hg s, 23% O p, 6% O s and 4% Hg d. Its inverse masses along x, y and z are 1.43, 0.56 and 0.07 per electron mass.
The relaxation and the bands in r²SCAN+rVV10 took 4016 s on 16 CPU cores (AMD EPYC).
In our DFT code, on that code's own k-mesh, r²SCAN without rVV10 gives a gap of 2.42 eV and the hybrid with 16.2% exact exchange 3.68 eV. That share is 1/ε∞, with ε∞ = 6.17 from r²SCAN's linear response for F3-1. Adding the shift gives 3.63 eV.
The bands nearest the valence top, in eV from it:
Γ: -0.56 -0.48 -0.43 -0.38 -0.33 -0.32 -0.28 -0.21 2.40 2.52 2.61 2.67 2.88 3.04 3.17 3.29
X: -0.66 -0.60 -0.52 -0.45 -0.36 -0.17 -0.14 -0.06 2.55 2.93 3.00 3.19 3.29 3.31 3.39 3.47
Y: -0.58 -0.51 -0.47 -0.40 -0.37 -0.32 -0.25 -0.22 2.37 2.67 2.73 2.82 2.86 2.90 2.91 3.14
Z: -0.55 -0.49 -0.38 -0.32 -0.26 -0.21 -0.15 -0.10 2.59 2.72 2.85 2.87 2.95 3.18 3.21 3.29
R_2: -0.61 -0.56 -0.52 -0.50 -0.33 -0.25 -0.08 0.03 2.80 2.89 2.99 3.15 3.21 3.24 3.43 3.50
T_2: -0.57 -0.51 -0.47 -0.46 -0.32 -0.24 -0.10 -0.07 2.63 2.71 2.77 2.81 2.85 3.17 3.26 3.34
U_2: -0.69 -0.61 -0.56 -0.44 -0.32 -0.25 -0.08 0.02 2.67 2.97 3.00 3.16 3.26 3.33 3.40 3.46
V_2: -0.66 -0.57 -0.53 -0.46 -0.36 -0.19 -0.16 -0.04 2.70 2.81 3.00 3.12 3.21 3.31 3.36 3.52
0.2 of the way from Γ to X: -0.56 -0.49 -0.47 -0.40 -0.36 -0.30 -0.25 -0.20 2.45 2.58 2.68 2.71 2.92 3.04 3.13 3.22
0.4 of the way from Γ to X: -0.60 -0.53 -0.52 -0.44 -0.38 -0.30 -0.22 -0.15 2.56 2.75 2.83 2.88 2.93 3.02 3.13 3.21
0.6 of the way from Γ to X: -0.61 -0.59 -0.55 -0.46 -0.40 -0.28 -0.18 -0.10 2.64 2.80 2.93 3.02 3.10 3.17 3.22 3.31
0.8 of the way from Γ to X: -0.65 -0.58 -0.53 -0.45 -0.38 -0.23 -0.14 -0.07 2.59 2.87 2.99 3.15 3.25 3.28 3.32 3.42
0.2 of the way from Y to Γ: -0.58 -0.51 -0.46 -0.40 -0.37 -0.33 -0.26 -0.21 2.37 2.67 2.71 2.78 2.83 2.93 2.97 3.16
0.4 of the way from Y to Γ: -0.57 -0.51 -0.45 -0.39 -0.36 -0.33 -0.27 -0.21 2.38 2.63 2.71 2.72 2.79 3.00 3.05 3.18
0.6 of the way from Y to Γ: -0.56 -0.49 -0.44 -0.38 -0.35 -0.32 -0.28 -0.21 2.38 2.58 2.66 2.71 2.79 3.06 3.13 3.19
0.8 of the way from Y to Γ: -0.56 -0.48 -0.43 -0.38 -0.34 -0.32 -0.28 -0.21 2.39 2.54 2.62 2.68 2.85 3.06 3.17 3.24
0.2 of the way from Γ to Z: -0.52 -0.47 -0.44 -0.36 -0.33 -0.31 -0.29 -0.20 2.41 2.56 2.62 2.69 2.86 3.06 3.16 3.25
0.4 of the way from Γ to Z: -0.52 -0.46 -0.40 -0.34 -0.32 -0.28 -0.26 -0.18 2.46 2.63 2.68 2.75 2.84 3.05 3.13 3.26
0.6 of the way from Γ to Z: -0.54 -0.47 -0.36 -0.33 -0.31 -0.23 -0.21 -0.15 2.52 2.68 2.76 2.82 2.88 3.01 3.15 3.22
0.8 of the way from Γ to Z: -0.55 -0.48 -0.37 -0.32 -0.28 -0.21 -0.17 -0.11 2.57 2.73 2.79 2.86 3.00 3.07 3.13 3.24
0.2 of the way from R_2 to Γ: -0.62 -0.58 -0.51 -0.45 -0.32 -0.26 -0.11 0.01 2.69 2.90 2.98 3.13 3.19 3.29 3.42 3.47
0.4 of the way from R_2 to Γ: -0.62 -0.59 -0.49 -0.43 -0.32 -0.29 -0.18 -0.06 2.65 2.77 2.91 3.07 3.13 3.22 3.31 3.37
0.6 of the way from R_2 to Γ: -0.58 -0.53 -0.49 -0.46 -0.32 -0.30 -0.23 -0.14 2.59 2.67 2.83 2.90 2.97 3.04 3.15 3.29
0.8 of the way from R_2 to Γ: -0.57 -0.50 -0.47 -0.39 -0.34 -0.31 -0.26 -0.20 2.46 2.57 2.69 2.75 2.90 3.01 3.14 3.24
0.2 of the way from Γ to T_2: -0.52 -0.46 -0.42 -0.37 -0.34 -0.31 -0.29 -0.21 2.41 2.58 2.62 2.71 2.87 3.04 3.14 3.18
0.4 of the way from Γ to T_2: -0.52 -0.47 -0.39 -0.36 -0.34 -0.29 -0.23 -0.20 2.46 2.63 2.73 2.82 2.85 3.00 3.06 3.13
0.6 of the way from Γ to T_2: -0.55 -0.48 -0.42 -0.38 -0.32 -0.25 -0.17 -0.15 2.53 2.66 2.78 2.86 2.96 3.02 3.07 3.14
0.8 of the way from Γ to T_2: -0.57 -0.50 -0.46 -0.42 -0.32 -0.24 -0.12 -0.09 2.60 2.70 2.75 2.82 2.92 3.14 3.21 3.29
0.2 of the way from U_2 to Γ: -0.66 -0.61 -0.54 -0.45 -0.34 -0.31 -0.08 0.00 2.69 2.92 2.99 3.11 3.23 3.27 3.34 3.44
0.4 of the way from U_2 to Γ: -0.66 -0.58 -0.53 -0.49 -0.40 -0.32 -0.14 -0.04 2.72 2.82 2.92 3.03 3.08 3.17 3.26 3.28
0.6 of the way from U_2 to Γ: -0.63 -0.58 -0.52 -0.45 -0.36 -0.32 -0.20 -0.12 2.58 2.73 2.85 2.88 2.97 3.03 3.13 3.21
0.8 of the way from U_2 to Γ: -0.57 -0.49 -0.48 -0.40 -0.36 -0.31 -0.24 -0.20 2.45 2.59 2.67 2.72 2.93 3.03 3.16 3.19
0.2 of the way from Γ to V_2: -0.55 -0.48 -0.45 -0.41 -0.36 -0.30 -0.26 -0.21 2.44 2.62 2.68 2.71 2.92 3.00 3.09 3.24
0.4 of the way from Γ to V_2: -0.60 -0.55 -0.45 -0.42 -0.35 -0.31 -0.25 -0.15 2.56 2.73 2.76 2.90 2.97 3.05 3.11 3.32
0.6 of the way from Γ to V_2: -0.62 -0.56 -0.45 -0.41 -0.34 -0.29 -0.23 -0.09 2.55 2.77 2.88 3.10 3.13 3.21 3.32 3.39
0.8 of the way from Γ to V_2: -0.63 -0.56 -0.48 -0.43 -0.34 -0.23 -0.19 -0.05 2.59 2.87 2.97 3.13 3.20 3.30 3.38 3.46
The density of states per eV and atom, smeared by 0.1 eV, against the energy in eV from the valence top. An orbital's share counts only what lies in the atoms' spheres. Energies with no states are left out. Columns: total, O p, Ti d, Sr d, Hg d, Pb p.
-7.2: 0.07 0.01 0.00 0.00 0.00 0.00
-7.0: 0.09 0.01 0.00 0.00 0.00 0.00
-6.8: 0.05 0.01 0.00 0.00 0.00 0.00
-6.4: 0.01 0.00 0.00 0.00 0.00 0.00
-6.2: 0.21 0.05 0.00 0.00 0.11 0.00
-6.0: 0.28 0.06 0.00 0.00 0.16 0.00
-5.8: 0.49 0.08 0.01 0.00 0.30 0.00
-5.6: 0.65 0.09 0.01 0.00 0.41 0.00
-5.4: 0.75 0.08 0.01 0.00 0.51 0.00
-5.2: 0.69 0.06 0.01 0.00 0.50 0.00
-5.0: 0.25 0.02 0.00 0.00 0.18 0.00
-4.8: 0.20 0.06 0.01 0.00 0.06 0.00
-4.6: 0.43 0.17 0.03 0.00 0.07 0.00
-4.4: 0.79 0.39 0.10 0.00 0.05 0.00
-4.2: 0.92 0.46 0.13 0.00 0.05 0.00
-4.0: 0.85 0.43 0.12 0.00 0.04 0.00
-3.8: 0.82 0.42 0.10 0.01 0.04 0.00
-3.6: 0.78 0.41 0.09 0.01 0.04 0.00
-3.4: 0.82 0.44 0.08 0.01 0.03 0.00
-3.2: 0.87 0.48 0.08 0.01 0.03 0.00
-3.0: 0.84 0.47 0.06 0.01 0.03 0.00
-2.8: 0.76 0.42 0.05 0.01 0.03 0.00
-2.6: 0.73 0.41 0.05 0.01 0.04 0.00
-2.4: 0.69 0.39 0.05 0.01 0.04 0.00
-2.2: 0.64 0.38 0.04 0.01 0.03 0.00
-2.0: 0.67 0.41 0.04 0.01 0.03 0.00
-1.8: 0.66 0.41 0.03 0.01 0.02 0.00
-1.6: 0.71 0.45 0.03 0.01 0.02 0.00
-1.4: 0.80 0.53 0.03 0.01 0.02 0.00
-1.2: 0.95 0.65 0.03 0.01 0.02 0.00
-1.0: 1.00 0.69 0.03 0.01 0.03 0.00
-0.8: 0.96 0.68 0.02 0.01 0.03 0.00
-0.6: 0.80 0.57 0.01 0.01 0.03 0.00
-0.4: 0.64 0.46 0.01 0.00 0.02 0.00
-0.2: 0.49 0.35 0.01 0.00 0.02 0.00
0.0: 0.16 0.12 0.00 0.00 0.01 0.00
0.2: 0.01 0.00 0.00 0.00 0.00 0.00
2.4: 0.04 0.00 0.02 0.00 0.00 0.00
2.6: 0.19 0.02 0.11 0.00 0.00 0.00
2.8: 0.39 0.03 0.25 0.00 0.00 0.00
3.0: 0.48 0.04 0.30 0.00 0.00 0.00
3.2: 0.48 0.05 0.30 0.00 0.00 0.00
3.4: 0.51 0.06 0.33 0.00 0.00 0.00
3.6: 0.64 0.08 0.44 0.00 0.00 0.00
3.8: 0.75 0.10 0.52 0.00 0.00 0.00
4.0: 0.98 0.13 0.69 0.01 0.00 0.00
4.2: 0.98 0.14 0.69 0.01 0.00 0.00
4.4: 0.65 0.09 0.46 0.01 0.00 0.00
4.6: 0.41 0.07 0.27 0.00 0.00 0.00
4.8: 0.17 0.03 0.10 0.00 0.00 0.00
5.0: 0.15 0.01 0.12 0.00 0.00 0.00
5.2: 0.27 0.02 0.21 0.00 0.00 0.00
5.4: 0.32 0.03 0.23 0.00 0.00 0.00
5.6: 0.34 0.04 0.22 0.00 0.00 0.02
5.8: 0.31 0.04 0.21 0.00 0.00 0.01
6.0: 0.26 0.04 0.16 0.00 0.00 0.01
6.2: 0.36 0.06 0.15 0.01 0.00 0.05
6.4: 0.37 0.06 0.17 0.01 0.00 0.05
6.6: 0.30 0.05 0.15 0.01 0.00 0.03
6.8: 0.28 0.05 0.13 0.01 0.00 0.03
7.0: 0.30 0.06 0.16 0.01 0.00 0.02
7.2: 0.30 0.05 0.16 0.02 0.00 0.01
7.4: 0.33 0.06 0.15 0.04 0.00 0.01
7.6: 0.32 0.06 0.12 0.06 0.00 0.01
7.8: 0.38 0.07 0.15 0.06 0.00 0.00
8.0: 0.42 0.07 0.11 0.09 0.00 0.00
8.2: 0.46 0.07 0.09 0.13 0.00 0.00
8.4: 0.51 0.08 0.10 0.14 0.00 0.00
8.6: 0.44 0.06 0.05 0.16 0.00 0.00
8.8: 0.51 0.05 0.03 0.22 0.00 0.00
9.0: 0.53 0.05 0.02 0.24 0.00 0.00
9.2: 0.48 0.04 0.02 0.24 0.00 0.00
9.4: 0.53 0.05 0.01 0.28 0.00 0.00
9.6: 0.57 0.05 0.01 0.31 0.00 0.00
9.8: 0.62 0.06 0.01 0.35 0.00 0.00
10.0: 0.59 0.06 0.01 0.33 0.00 0.00
10.2: 0.54 0.06 0.01 0.30 0.00 0.00
10.4: 0.43 0.05 0.01 0.22 0.00 0.00
10.6: 0.30 0.04 0.00 0.13 0.00 0.00
10.8: 0.24 0.03 0.00 0.07 0.00 0.00
11.0: 0.14 0.02 0.00 0.04 0.00 0.00
11.2: 0.12 0.02 0.00 0.03 0.00 0.00
11.4: 0.10 0.02 0.00 0.02 0.00 0.00
11.6: 0.10 0.02 0.00 0.01 0.00 0.00
11.8: 0.16 0.03 0.00 0.02 0.00 0.00
12.0: 0.18 0.03 0.00 0.02 0.00 0.00
12.2: 0.19 0.03 0.00 0.02 0.00 0.00
12.4: 0.16 0.02 0.00 0.01 0.00 0.00
12.6: 0.19 0.03 0.00 0.02 0.00 0.00
12.8: 0.17 0.03 0.00 0.01 0.00 0.00
13.0: 0.05 0.01 0.00 0.00 0.00 0.00
13.2: 0.04 0.00 0.00 0.00 0.00 0.00
13.4: 0.13 0.01 0.00 0.01 0.00 0.00
13.6: 0.17 0.02 0.00 0.01 0.00 0.00
13.8: 0.16 0.02 0.00 0.01 0.00 0.00
14.0: 0.20 0.02 0.00 0.01 0.00 0.00

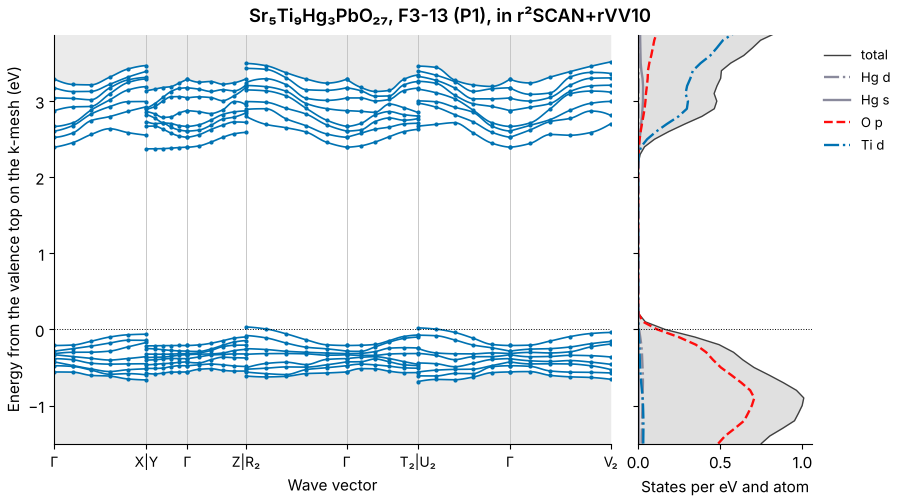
Bands and density of states of F3-13, in its cell of 45 atoms. The gap is 2.37 eV on the k-mesh, which misses an edge, and 2.34 eV along this path. On the mesh the valence top has most weight on O p, and the conduction bottom on Ti d. Dots are calculated levels and lines join them in order of energy; only 16 bands round the valence top were kept, and any others lie in the grey areas.

F3-134, an ordering of polymorph F3, has 45 atoms in the cell that was calculated.
The relaxation didn't finish. Its last structure:
P1; a 5.483, b 8.655, c 11.702, α 89.3, β 88.8, γ 72.2
Sr 0.914 0.374 0.775
Sr 0.138 0.918 0.667
Sr 0.243 0.700 0.113
Sr 0.029 0.147 0.219
Sr 0.579 0.033 0.444
Ti 0.972 0.255 0.505
Ti 0.524 0.143 0.726
Ti 0.082 0.039 0.944
Ti 0.303 0.590 0.839
Ti 0.854 0.477 0.057
Ti 0.411 0.367 0.284
Ti 0.643 0.925 0.168
Ti 0.189 0.809 0.389
Ti 0.752 0.701 0.615
Hg 0.374 0.477 0.564
Hg 0.683 0.819 0.894
Hg 0.470 0.258 0.001
Pb 0.803 0.586 0.342
O 0.142 0.432 0.145
O 0.712 0.715 0.098
O 0.908 0.976 0.066
O 0.624 0.323 0.411
O 0.274 0.600 0.323
O 0.894 0.874 0.275
O 0.266 0.222 0.592
O 0.827 0.484 0.556
O 0.937 0.770 0.491
O 0.442 0.758 0.502
O 0.067 0.044 0.440
O 0.129 0.327 0.369
O 0.072 0.638 0.697
O 0.619 0.927 0.656
O 0.788 0.187 0.626
O 0.519 0.500 0.962
O 0.237 0.810 0.897
O 0.247 0.102 0.808
O 0.778 0.053 0.842
O 0.421 0.364 0.777
O 0.561 0.647 0.741
O 0.383 0.031 0.040
O 0.950 0.266 0.987
O 0.002 0.570 0.922
O 0.387 0.882 0.267
O 0.528 0.153 0.230
O 0.658 0.425 0.181
Sr has 11 O at 2.51–3.02 Å (uncounted ones from 3.04); Ti has 6 O at 1.83–2.17 Å; Hg has 3 or 6 O at 2.20–2.67 Å (uncounted ones from 2.66); Pb has 9 O at 2.43–2.88 Å.
By those neighbours, the Sr polyhedra share corners, edges and faces with one another and form a three-dimensional network; the Ti polyhedra share corners with one another and form a three-dimensional network; the Hg polyhedra share corners with one another and form isolated groups; the Pb polyhedra share corners with one another and form chains. All the bonds between cations and anions together form a three-dimensional network.
Volume 11.75 Å³/atom. Energy +5.4 meV/atom above DFT's lowest, where the learned potential had +7.8 above its own lowest of these.
On the final k-mesh, 5×3×2, the largest force is 0.059 eV/Å.
The gap is 2.11 eV, and the smallest direct one 2.33 eV.
The valence top lies at k = (0.400, 0.000, 0.500) in the calculated cell's axes, and is 85% O p and 9% Pb s. Its inverse masses along x, y and z are 0.41, 0.49 and 0.18 per electron mass.
The conduction bottom lies at k = (0.000, 0.000, 0.000) in the calculated cell's axes, and is 41% Hg s, 28% O p, 15% Ti d, 8% O s and 3% Hg d. Its inverse masses along x, y and z are 1.54, 1.13 and 0.66 per electron mass.
The relaxation and the bands in r²SCAN+rVV10 took 22351 s on 16 CPU cores (Intel(R) Xeon(R) Processor).
In our DFT code, on that code's own k-mesh, r²SCAN without rVV10 gives a gap of 2.14 eV and the hybrid with 16.2% exact exchange 3.40 eV. That share is 1/ε∞, with ε∞ = 6.17 from r²SCAN's linear response for F3-1. Adding the shift gives 3.37 eV.

F3-65, an ordering of polymorph F3, has 45 atoms in the cell that was calculated.
Its relaxation, from the learned potential's structure, with the volume in Å³/atom, the pressure in GPa, the largest force in eV/Å and the energy in meV/atom above the last step's:
11.776 +2.43 3.966 +80.18
11.790 +2.49 3.035 +62.99
11.821 +1.90 1.615 +50.91
11.853 +1.24 0.946 +44.13
11.866 +0.18 0.639 +41.28
11.902 -0.30 0.637 +39.27
11.942 -0.24 0.758 +37.84
11.944 -0.80 1.242 +36.51
11.926 -0.35 1.324 +32.89
11.900 -0.13 1.403 +28.41
11.867 -0.35 1.149 +21.86
11.838 -0.26 1.228 +15.95
11.803 -0.56 0.879 +11.37
11.770 -0.22 1.117 +8.18
11.749 +0.15 0.753 +7.69
11.779 -0.52 0.686 +4.94
11.767 -0.57 0.798 +4.12
11.745 -0.24 0.627 +5.39
11.714 +0.31 0.315 +2.51
11.741 +0.13 0.393 +1.88
11.739 -0.29 0.359 +1.74
11.733 -0.04 0.733 +1.82
11.732 +0.18 0.270 +0.90
11.734 +0.21 0.498 +1.53
11.744 -0.24 0.251 +1.15
11.738 -0.10 0.375 +0.65
11.743 +0.01 0.318 +0.61
11.738 +0.09 0.238 +0.43
11.744 -0.06 0.142 +0.39
11.744 -0.02 0.123 +0.15
11.745 +0.04 0.160 +0.18
11.743 +0.03 0.081 +0.11
11.748 +0.03 0.132 +0.10
11.749 -0.04 0.104 +0.04
11.746 -0.08 0.104 +0.04
11.742 +0.29 0.073 +0.02
11.757 -0.10 0.098 +0.05
11.753 +0.02 0.035 0.00
Relaxed:
P1; a 5.493, b 8.665, c 11.682, α 89.5, β 89.5, γ 72.0
Sr 0.640 0.511 0.557
Sr 0.324 0.182 0.885
Sr 0.753 0.308 0.113
Sr 0.968 0.844 0.216
Sr 0.402 0.966 0.446
Ti 0.019 0.740 0.495
Ti 0.474 0.852 0.719
Ti 0.932 0.961 0.944
Ti 0.706 0.404 0.835
Ti 0.140 0.520 0.054
Ti 0.575 0.631 0.282
Ti 0.354 0.077 0.165
Ti 0.790 0.184 0.383
Ti 0.238 0.292 0.613
Hg 0.186 0.410 0.333
Hg 0.862 0.070 0.663
Hg 0.535 0.740 0.999
Pb 0.080 0.632 0.775
O 0.848 0.574 0.150
O 0.292 0.285 0.094
O 0.097 0.033 0.070
O 0.355 0.684 0.408
O 0.743 0.402 0.338
O 0.123 0.145 0.286
O 0.734 0.789 0.589
O 0.136 0.515 0.561
O 0.982 0.217 0.529
O 0.475 0.248 0.470
O 0.924 0.956 0.428
O 0.860 0.670 0.374
O 0.994 0.344 0.730
O 0.402 0.077 0.659
O 0.235 0.810 0.619
O 0.473 0.500 0.960
O 0.791 0.197 0.907
O 0.762 0.923 0.803
O 0.244 0.921 0.845
O 0.624 0.635 0.771
O 0.485 0.357 0.726
O 0.618 0.972 0.034
O 0.061 0.744 0.001
O 0.981 0.454 0.935
O 0.634 0.119 0.256
O 0.467 0.850 0.230
O 0.343 0.556 0.195
Sr has 10 to 12 O at 2.48–3.04 Å (uncounted ones from 3.10); Ti has 6 O at 1.83–2.12 Å; Hg has 4 to 6 O at 2.23–2.80 Å (uncounted ones from 2.80); Pb has 10 O at 2.50–3.00 Å (uncounted ones from 3.03).
By those neighbours, the Sr polyhedra share corners, edges and faces with one another and form a three-dimensional network; the Ti polyhedra share corners with one another and form a three-dimensional network; no two Hg share an anion; the Pb polyhedra share corners with one another and form chains. All the bonds between cations and anions together form a three-dimensional network.

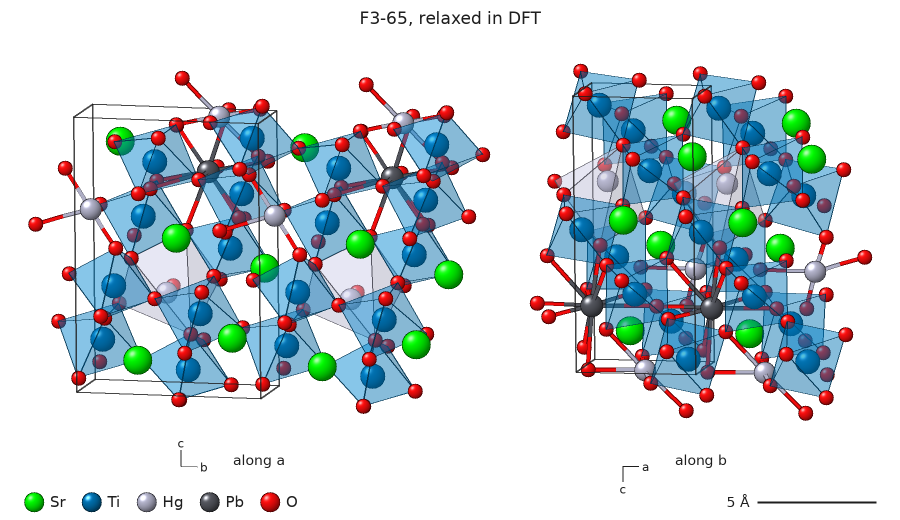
F3-65, relaxed in DFT, seen along a (left) and along b (right), with its conventional cell outlined. Polyhedra are drawn round Ti and Hg where four to nine neighbours enclose it, and the bonds of Sr are left out.

Volume 11.75 Å³/atom. Energy +3.4 meV/atom above DFT's lowest, where the learned potential had +4.5 above its own lowest of these.
On the final k-mesh, 5×3×2, the largest force is 0.034 eV/Å.
The gap is 2.26 eV, and the smallest direct one 2.46 eV.
The valence top lies at k = (0.400, 0.000, 0.500) in the calculated cell's axes, and is 77% O p and 15% Pb s. Its inverse masses along x, y and z are 0.53, 0.44 and 0.09 per electron mass.
The conduction bottom lies at k = (0.000, 0.000, 0.000) in the calculated cell's axes, and is 34% Hg s, 26% O p, 26% Ti d, 6% O s and 4% Hg d. Its inverse masses along x, y and z are 1.13, 0.59 and 1.17 per electron mass.
The relaxation and the bands in r²SCAN+rVV10 took 14531 s on 16 CPU cores (Intel(R) Xeon(R) Processor).
In our DFT code, on that code's own k-mesh, r²SCAN without rVV10 gives a gap of 2.36 eV and the hybrid with 16.2% exact exchange 3.58 eV. That share is 1/ε∞, with ε∞ = 6.17 from r²SCAN's linear response for F3-1. Adding the shift gives 3.48 eV.
The density of states per eV and atom, smeared by 0.1 eV, against the energy in eV from the valence top. An orbital's share counts only what lies in the atoms' spheres. Energies with no states are left out. Columns: total, O p, Ti d, Hg d.
-7.4: 0.02 0.00 0.00 0.00
-7.2: 0.08 0.01 0.00 0.00
-7.0: 0.09 0.01 0.00 0.00
-6.8: 0.03 0.00 0.00 0.00
-6.2: 0.08 0.02 0.00 0.04
-6.0: 0.30 0.06 0.00 0.17
-5.8: 0.56 0.09 0.01 0.34
-5.6: 0.89 0.12 0.01 0.57
-5.4: 1.10 0.11 0.01 0.78
-5.2: 0.42 0.04 0.00 0.30
-5.0: 0.18 0.05 0.01 0.05
-4.8: 0.30 0.10 0.02 0.06
-4.6: 0.38 0.17 0.04 0.04
-4.4: 0.77 0.40 0.11 0.04
-4.2: 0.86 0.44 0.13 0.04
-4.0: 0.82 0.42 0.11 0.04
-3.8: 0.82 0.42 0.10 0.04
-3.6: 0.83 0.43 0.09 0.04
-3.4: 0.81 0.43 0.08 0.03
-3.2: 0.84 0.46 0.07 0.03
-3.0: 0.87 0.49 0.07 0.03
-2.8: 0.77 0.43 0.06 0.03
-2.6: 0.72 0.41 0.05 0.03
-2.4: 0.68 0.39 0.04 0.03
-2.2: 0.65 0.38 0.04 0.03
-2.0: 0.68 0.41 0.04 0.03
-1.8: 0.69 0.43 0.03 0.02
-1.6: 0.76 0.49 0.03 0.02
-1.4: 0.86 0.57 0.03 0.02
-1.2: 0.97 0.66 0.03 0.02
-1.0: 0.95 0.67 0.03 0.02
-0.8: 0.87 0.62 0.02 0.02
-0.6: 0.73 0.52 0.01 0.02
-0.4: 0.62 0.44 0.01 0.03
-0.2: 0.45 0.32 0.01 0.02
0.0: 0.11 0.08 0.00 0.00
2.2: 0.01 0.00 0.00 0.00
2.4: 0.09 0.01 0.04 0.00
2.6: 0.27 0.02 0.16 0.00
2.8: 0.40 0.04 0.24 0.00
3.0: 0.50 0.05 0.30 0.00
3.2: 0.47 0.06 0.30 0.00
3.4: 0.51 0.06 0.34 0.00
3.6: 0.66 0.08 0.46 0.00
3.8: 0.80 0.11 0.56 0.00
4.0: 1.03 0.14 0.73 0.00
4.2: 0.91 0.13 0.64 0.00
4.4: 0.65 0.09 0.45 0.00
4.6: 0.32 0.05 0.21 0.00
4.8: 0.06 0.01 0.05 0.00
5.0: 0.18 0.01 0.14 0.00
5.2: 0.26 0.02 0.20 0.00
5.4: 0.31 0.03 0.24 0.00
5.6: 0.33 0.03 0.24 0.00
5.8: 0.32 0.04 0.20 0.00
6.0: 0.29 0.04 0.16 0.00
6.2: 0.31 0.05 0.14 0.00
6.4: 0.36 0.06 0.17 0.00
6.6: 0.32 0.05 0.14 0.00
6.8: 0.26 0.05 0.12 0.00
7.0: 0.24 0.04 0.13 0.00
7.2: 0.23 0.04 0.12 0.00
7.4: 0.23 0.04 0.11 0.00

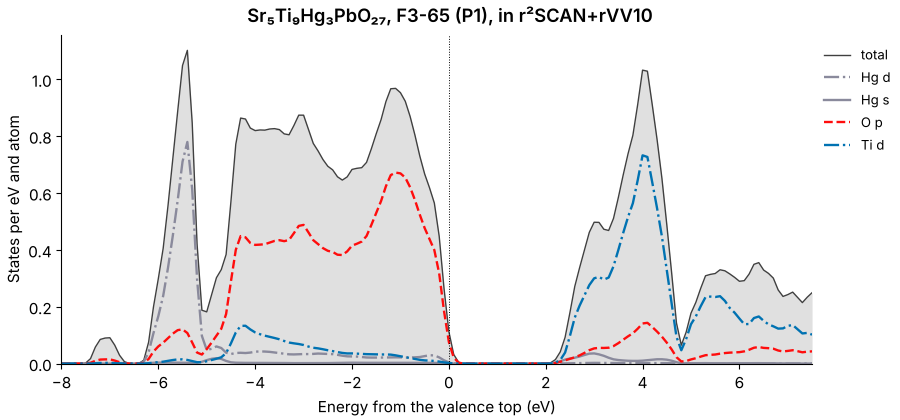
Density of states of F3-65, smeared by 0.1 eV. The gap on the k-mesh is 2.26 eV. The valence top has most weight on O p, and the conduction bottom on Hg s. No bands along a path were calculated for this cell of 45 atoms.

S795, an ordered state, has 45 atoms in the cell that was calculated.
Relaxed:
P1; a 3.864, b 11.617, c 11.832, α 89.8, β 89.5, γ 89.9
Sr 0.999 0.003 0.992
Sr 0.996 0.992 0.329
Sr 0.005 0.000 0.665
Sr 0.997 0.663 0.992
Sr 0.001 0.331 0.001
Ti 0.497 0.830 0.156
Ti 0.502 0.827 0.499
Ti 0.501 0.831 0.827
Ti 0.494 0.504 0.163
Ti 0.500 0.488 0.827
Ti 0.497 0.500 0.487
Ti 0.500 0.171 0.827
Ti 0.502 0.165 0.488
Ti 0.496 0.162 0.166
Hg 0.993 0.673 0.318
Hg 0.999 0.331 0.652
Hg 0.002 0.332 0.324
Pb 0.000 0.660 0.661
O 0.515 0.002 0.511
O 0.486 0.996 0.170
O 0.503 0.007 0.828
O 0.004 0.838 0.840
O 0.995 0.831 0.172
O 0.012 0.836 0.506
O 0.502 0.843 0.000
O 0.509 0.839 0.672
O 0.510 0.822 0.340
O 0.505 0.665 0.838
O 0.485 0.668 0.146
O 0.518 0.665 0.529
O 0.017 0.496 0.510
O 0.512 0.467 0.669
O 0.004 0.499 0.842
O 0.487 0.550 0.337
O 0.983 0.500 0.173
O 0.496 0.492 0.009
O 0.547 0.339 0.449
O 0.503 0.333 0.858
O 0.458 0.334 0.193
O 0.012 0.172 0.508
O 0.495 0.166 0.008
O 0.001 0.168 0.838
O 0.502 0.195 0.667
O 0.495 0.141 0.336
O 0.985 0.165 0.171
Sr has 11 or 12 O at 2.56–2.99 Å (uncounted ones from 3.08); Ti has 6 O at 1.81–2.19 Å; Hg has 6 to 8 O at 2.29–2.90 Å (uncounted ones from 2.86); Pb has 10 O at 2.44–2.93 Å (uncounted ones from 2.96).
By those neighbours, the Sr polyhedra share corners and faces with one another and form a three-dimensional network; the Ti polyhedra share corners with one another and form a three-dimensional network; the Hg polyhedra share corners, edges and faces with one another and form chains; the Pb polyhedra share faces with one another and form chains. All the bonds between cations and anions together form a three-dimensional network.
Volume 11.80 Å³/atom. Energy +14.8 meV/atom above DFT's lowest, where the learned potential had +17.6 above its own lowest of these.
On the final k-mesh, 6×2×2, the largest force is 0.028 eV/Å.
The gap is 1.90 eV, and the smallest direct one 2.17 eV.
The valence top lies at k = (0.500, 0.500, 0.500) in the calculated cell's axes, and is 98% O p. Its inverse masses along x, y and z are 0.99, 0.93 and 0.00 per electron mass.
The conduction bottom lies at k = (0.000, 0.000, 0.000) in the calculated cell's axes, and is 41% Hg s, 36% O p, 8% O s and 7% Ti d. Its inverse masses along x, y and z are 0.74, 0.48 and 0.47 per electron mass.
The relaxation and the bands in r²SCAN+rVV10 took 8937 s on 16 CPU cores (AMD EPYC).
In our DFT code, on that code's own k-mesh, r²SCAN without rVV10 gives a gap of 1.93 eV and the hybrid with 16.2% exact exchange 3.19 eV. That share is 1/ε∞, with ε∞ = 6.17 from r²SCAN's linear response for F3-1, since this one's own ε∞ wasn't calculated. Adding the shift gives 3.16 eV.
